# Phonon polaritons: Cs5NaSb2O8, polymorph F1

The nominal charges in Cs5NaSb2O8 are Cs +1, Na +1, Sb +5 and O -2.

The state of this polymorph that was run is F1-4.

The modes are from r²SCAN+rVV10, and the response to a field from r²SCAN, in our DFT code. The log of the vibrations tells of the occupations.

Light and a polar vibration of the same frequency mix into a phonon polariton. Its wave vector is k = 2πν√ε(ν), where ε(ν) is ε∞ plus each mode's S/(ν₀² − ν²). The strengths S follow from the Born charges and the modes, and are printed in the log of the infrared spectrum.

With ε∞ of 2.911, 2.911 and 2.930 along x, y and z, and without damping, these give the following. A dash marks a negative permittivity, at which no wave travels. Only the diagonal is used, which is approximate in a crystal of this low symmetry.

| cm⁻¹ | ε xx | ε yy | ε zz | k/2π along x, y, z's fields (cm⁻¹) |
| --- | --- | --- | --- | --- |
| 10.4 | 9.10 | 9.09 | 10.08 | 31 31 33 |
| 20.4 | 9.36 | 9.36 | 10.45 | 62 62 66 |
| 30.4 | 9.87 | 9.87 | 11.24 | 96 96 102 |
| 40.4 | 10.86 | 10.85 | 13.19 | 133 133 147 |
| 50.4 | 12.63 | 12.56 | 11.00 | 179 179 167 |
| 60.4 | 10.56 | 10.47 | 21.84 | 196 195 282 |
| 70.4 | 35.51 | 35.56 | -18.54 | 420 420 – |
| 80.4 | 264.96 | 266.11 | 9.06 | 1309 1312 242 |
| 90.4 | -2.52 | -2.53 | -31.48 | – – – |
| 100.4 | -0.81 | -0.81 | -0.93 | – – – |
| 110.4 | 4.03 | 4.01 | 8.76 | 222 221 327 |
| 120.4 | -557.97 | -488.17 | -0.96 | – – – |
| 130.4 | -0.78 | -0.78 | 2.21 | – – 194 |
| 140.4 | 1.46 | 1.46 | 3.47 | 170 170 262 |
| 150.4 | 2.45 | 2.45 | 4.50 | 236 236 319 |
| 160.4 | 3.10 | 3.10 | 5.67 | 283 283 382 |
| 170.4 | 3.61 | 3.61 | 7.61 | 324 324 470 |
| 180.4 | 4.08 | 4.08 | 14.08 | 364 364 677 |
| 190.4 | 4.58 | 4.57 | -20.18 | 407 407 – |
| 200.4 | 5.28 | 5.28 | -1.43 | 461 461 – |
| 210.4 | -5.08 | -5.20 | 1.30 | – – 240 |
| 220.4 | 5.44 | 5.44 | 2.62 | 514 514 357 |
| 230.4 | 6.66 | 6.66 | 3.57 | 595 595 436 |
| 240.4 | 8.53 | 8.53 | 4.51 | 702 702 511 |
| 250.4 | 13.99 | 14.00 | 5.69 | 937 937 597 |
| 260.4 | -14.42 | -14.38 | 7.65 | – – 720 |
| 270.4 | -0.91 | -0.64 | 12.57 | – – 959 |
| 280.4 | -2949.91 | -1460.00 | -1009.22 | – – – |
| 290.4 | -8.86 | -8.82 | -11.62 | – – – |
| 300.4 | -3.30 | -3.29 | -3.87 | – – – |
| 310.4 | -1.34 | -1.34 | -1.52 | – – – |
| 320.4 | -0.30 | -0.30 | -0.37 | – – – |
| 330.4 | 0.34 | 0.33 | 0.33 | 194 190 190 |
| 340.4 | 0.80 | 0.80 | 0.80 | 305 305 305 |
| 350.4 | 1.14 | 1.14 | 1.15 | 373 374 375 |
| 360.4 | 1.40 | 1.40 | 1.41 | 426 426 428 |
| 370.4 | 1.60 | 1.60 | 1.62 | 469 469 471 |
| 380.4 | 1.77 | 1.77 | 1.79 | 507 507 509 |
| 390.4 | 1.92 | 1.92 | 1.94 | 541 541 543 |
| 400.4 | 2.04 | 2.04 | 2.06 | 572 572 575 |
| 410.4 | 2.15 | 2.15 | 2.17 | 602 602 604 |
| 420.4 | 2.24 | 2.24 | 2.27 | 630 630 633 |
| 430.4 | 2.33 | 2.33 | 2.35 | 657 657 660 |
| 440.4 | 2.41 | 2.41 | 2.43 | 683 683 686 |
| 450.4 | 2.48 | 2.48 | 2.50 | 709 709 712 |
| 460.4 | 2.54 | 2.54 | 2.56 | 734 734 737 |
| 470.4 | 2.60 | 2.60 | 2.63 | 759 759 762 |
| 480.4 | 2.66 | 2.66 | 2.68 | 783 783 787 |
| 490.4 | 2.71 | 2.71 | 2.74 | 808 808 812 |
| 500.4 | 2.76 | 2.76 | 2.79 | 832 832 837 |
| 510.4 | 2.82 | 2.82 | 2.85 | 856 856 861 |
| 520.4 | 2.87 | 2.87 | 2.90 | 881 881 886 |
| 530.4 | 2.92 | 2.92 | 2.95 | 906 906 911 |
| 540.4 | 2.97 | 2.97 | 3.01 | 931 931 937 |
| 550.4 | 3.02 | 3.02 | 3.06 | 956 956 963 |
| 560.4 | 3.07 | 3.07 | 3.12 | 982 982 989 |
| 570.4 | 3.13 | 3.13 | 3.18 | 1009 1009 1017 |
| 580.4 | 3.19 | 3.19 | 3.24 | 1036 1036 1045 |
| 590.4 | 3.25 | 3.25 | 3.31 | 1065 1065 1074 |
| 600.4 | 3.33 | 3.33 | 3.39 | 1095 1095 1105 |
| 610.4 | 3.41 | 3.41 | 3.48 | 1127 1127 1138 |
| 620.4 | 3.50 | 3.50 | 3.58 | 1161 1161 1174 |
| 630.4 | 3.61 | 3.61 | 3.70 | 1198 1198 1213 |
| 640.4 | 3.74 | 3.74 | 3.85 | 1239 1239 1257 |
| 650.4 | 3.91 | 3.91 | 4.04 | 1286 1286 1307 |
| 660.4 | 4.12 | 4.12 | 4.28 | 1341 1341 1367 |
| 670.4 | 4.41 | 4.42 | 4.62 | 1409 1409 1442 |
| 680.4 | 4.84 | 4.84 | 5.14 | 1497 1497 1542 |
| 690.4 | 5.53 | 5.54 | 5.99 | 1624 1624 1690 |
| 700.4 | 6.87 | 6.88 | 7.75 | 1836 1837 1950 |
| 710.4 | 10.81 | 10.82 | 13.49 | 2335 2337 2610 |
| 720.4 | 61.41 | 62.49 | -77.68 | 5645 5695 – |
| 730.4 | -5.89 | -5.88 | -5.75 | – – – |
| 740.4 | 5.91 | 5.99 | -1.73 | 1801 1812 – |
| 750.4 | -1.08 | -1.07 | -0.30 | – – – |
| 760.4 | 0.17 | 0.16 | 0.45 | 309 308 510 |
| 770.4 | 0.76 | 0.76 | 0.91 | 672 672 734 |
| 780.4 | 1.13 | 1.13 | 1.22 | 830 830 861 |
| 790.4 | 1.38 | 1.38 | 1.44 | 930 930 949 |
| 800.4 | 1.57 | 1.57 | 1.61 | 1003 1003 1016 |
| 810.4 | 1.72 | 1.72 | 1.74 | 1061 1061 1070 |
| 820.4 | 1.83 | 1.83 | 1.85 | 1110 1110 1116 |
| 830.4 | 1.92 | 1.92 | 1.94 | 1152 1152 1157 |
| 840.4 | 2.00 | 2.00 | 2.02 | 1189 1189 1193 |
| 850.4 | 2.07 | 2.07 | 2.08 | 1223 1223 1226 |
| 860.4 | 2.13 | 2.13 | 2.14 | 1254 1254 1257 |
| 870.4 | 2.17 | 2.17 | 2.18 | 1284 1284 1286 |
| 880.4 | 2.22 | 2.22 | 2.23 | 1311 1311 1314 |
| 890.4 | 2.26 | 2.26 | 2.26 | 1338 1338 1340 |
| 900.4 | 2.29 | 2.29 | 2.30 | 1363 1363 1365 |
| 910.4 | 2.32 | 2.32 | 2.33 | 1387 1387 1390 |
| 920.4 | 2.35 | 2.35 | 2.36 | 1411 1411 1413 |
| 930.4 | 2.38 | 2.38 | 2.38 | 1434 1434 1436 |
| 940.4 | 2.40 | 2.40 | 2.41 | 1457 1457 1459 |

Where some of the whole tensor's principal values are negative and others positive the crystal is hyperbolic, and guides light on cones. These are the ranges over which the number of negative values stays the same, leaving out those narrower than 3 cm⁻¹:

| From (cm⁻¹) | To (cm⁻¹) | Signs |
| --- | --- | --- |
| 68 | 73 | one principal value negative |
| 81 | 88 | two negative |
| 88 | 91 | all three negative |
| 94 | 101 | all three negative |
| 113 | 120 | one principal value negative |
| 121 | 133 | two negative |
| 187 | 204 | one principal value negative |
| 258 | 264 | two negative |
| 282 | 324 | all three negative |
| 722 | 738 | all three negative |
| 738 | 741 | one principal value negative |
| 742 | 753 | all three negative |
| 754 | 758 | two negative |

A flat face binds a surface polariton near where ε rises through −1, and a small sphere resonates where it rises through −2. Taking each axis as if it were isotropic, and leaving out crossings that lie within 1 cm⁻¹ of a mode with strength along that axis:

| Axis | ε = −1 (cm⁻¹) | ε = −2 (cm⁻¹) |
| --- | --- | --- |
| x | 91, 100, 130, 264, 313, 737, 751 | 91, 99, 128, 263, 306, 735, 747 |
| y | 91, 100, 130, 264, 313, 737, 751 | 91, 99, 128, 263, 306, 735, 747 |
| z | 74, 100, 201, 314, 745 | 74, 99, 118, 199, 308, 739 |

With a break of under 0.5 cm⁻¹ taken as none, the widest band in which ε is under −1 is 280.4–313.1 cm⁻¹ along x, 280.4–313.1 cm⁻¹ along y and 282.2–314.2 cm⁻¹ along z. Such a band can end within 1 cm⁻¹ of a mode, and so at a crossing that the table leaves out.

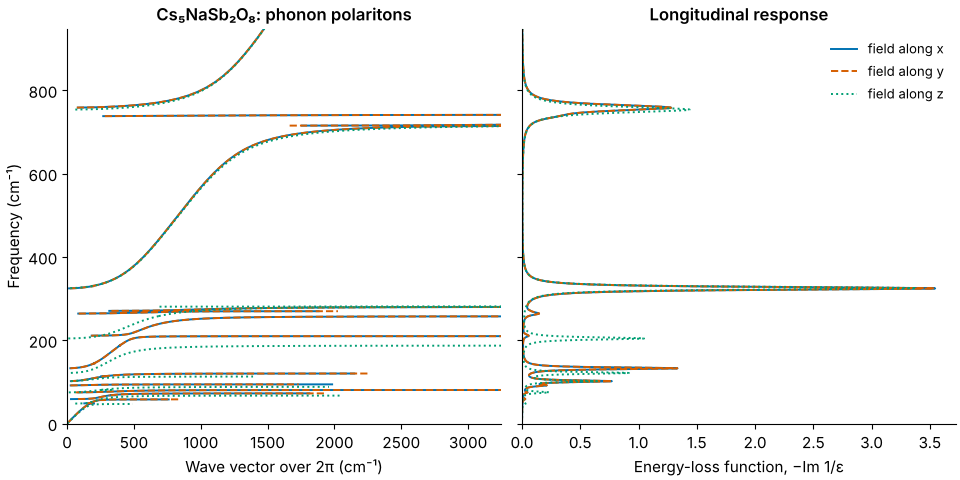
Left: the dispersion of light in polymorph F1 of Cs5NaSb2O8, without damping, for a field along each Cartesian axis. No wave travels where a curve is missing. Right: the energy-loss function with the assumed widths, which peaks at the longitudinal frequencies.

The widest ranges over which it is hyperbolic without a break, on a grid with steps of 0.16 cm⁻¹, are 187–204, 121–133 and 81–88 cm⁻¹.
